# Growing a film: the amorphous limit and substrates: Rb3Sb5Br28, polymorph S1

The nominal charges in Rb3Sb5Br28 are Rb +1, Sb +5 and Br -1.

Five copies of S1, of 108 atoms each, were melted in the learned potential at 1600 K, which is superheated and no melting point, and held there for 8 ps. Each liquid was relaxed as it stood, and also cooled from 1200 to 320 K at 27.5 K/ps and then relaxed.

To melt it, the crystal was expanded and heated in steps. The slowest element's mean square displacement in each step, as the median of the five, and then in each held liquid over its second half:
```
1200 K  3.37 Å²
1600 K  5.58 Å²
in the liquids: 8.9 10.4 8.2 11.1 13.2 Å²
```

Energies in meV/atom at 0 K. Strongest Bragg peak (S1 has 0.47; above 0.5 not counted as a glass, a test that a recrystallised sample would pass here). Share of the nominal anions bonded to another one.
```
melt  quench   E - E(S1)  V/V(S1)  Bragg peak  paired anions
   1  at once      +50.3     1.05        0.14           0.43
   2  at once      +49.0     1.05        0.11           0.46
   3  at once      +54.7     1.07        0.14           0.44
   4  at once      +48.4     1.04        0.11           0.44
   5  at once      +46.0     1.05        0.10           0.46
   1  cooled       +47.7     1.07        0.14           0.45
   2  cooled       +48.5     1.10        0.11           0.49
   3  cooled       +47.1     1.08        0.11           0.44
   4  cooled       +49.9     1.08        0.09           0.45
   5  cooled       +46.6     1.07        0.12           0.44
at once: 5 glasses, lowest +46.0, mean +49.7, standard deviation 3.2
cooled: 5 glasses, lowest +46.6, mean +48.0, standard deviation 1.3
```

The samples are small and were cooled in picoseconds, so a real amorphous film would lie lower, and the limit is an upper bound. The standard deviation is between melts, and leaves out the error of the potential. Only lattices were compared, with nothing calculated of the interface or of reactions at it. Matches in large cells often arise by chance. The glasses have more bonds between anions than the crystal, so they aren't quite the same compound in another arrangement.

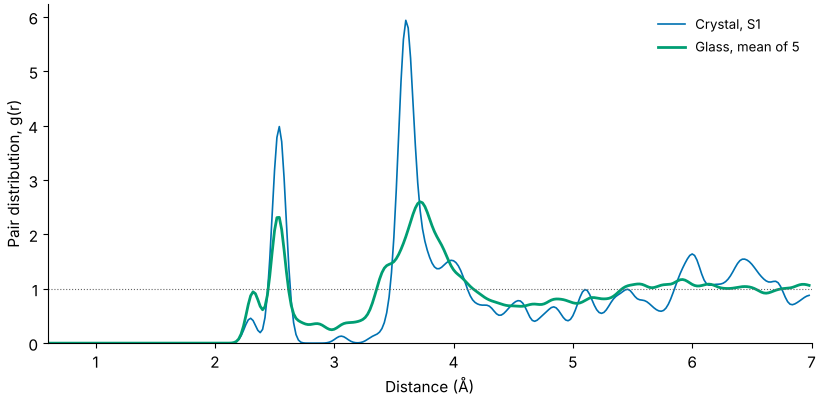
The pair distribution of all atoms in S1 and in the cooled glasses, broadened by 0.05 Å.

Each close polymorph's matches follow. Planes are indexed in the conventional cell on the first line, and a positive strain stretches the film.

```
S1: P1, a b c 9.081 12.795 12.863, angles 64.0 70.1 73.2, from DFT
substrate  face        film plane  cells, film:substrate  area (Å²)  film's strains (%)
Cu         (1 1 1)     (0 0 1)                      1:20      109.8  +0.39 -1.68
substrates that match: 1 of 29
```

```
S7: P1, a b c 8.910 12.928 12.942, angles 100.7 108.2 109.6, from DFT
substrate  face        film plane  cells, film:substrate  area (Å²)  film's strains (%)
BaF2       (1 1 0)     (0 0 1)                       1:4      107.5  +1.34 -2.19
Au         (1 1 1)     (0 1 0)                      1:15      109.3  +2.73 -2.83
Cu         (1 1 1)     (0 1 0)                      1:20      109.8  +2.94 -2.63
substrates that match: 3 of 29
```

```
S4: P1, a b c 9.324 12.616 12.728, angles 65.6 69.3 71.0, from DFT
substrates that match: 0 of 29
```

```
S2: P1, a b c 9.177 12.791 12.816, angles 64.7 71.6 70.8, from DFT
substrate  face        film plane  cells, film:substrate  area (Å²)  film's strains (%)
Cu         (1 1 1)     (0 1 0)                      1:20      109.8  +1.31 -2.90
substrates that match: 1 of 29
```

```
S5: P1, a b c 8.950 12.717 12.762, angles 106.1 100.9 108.2, from DFT
substrate  face        film plane  cells, film:substrate  area (Å²)  film's strains (%)
MgO        (1 1 0)     (0 1 0)                       1:9      111.5  +2.06 -2.55
Ge         (0 0 1)     (0 1 0)                       1:7      111.9  +2.40 -2.58
GaAs       (0 0 1)     (0 1 0)                       1:7      111.7  +2.32 -2.66
KTaO3      (0 0 1)     (0 1 0)                       1:7      111.0  +1.99 -2.97
substrates that match: 4 of 29
```

```
S3: P1, a b c 9.378 12.458 12.651, angles 65.3 70.8 70.6, from DFT
substrates that match: 0 of 29
```

```
S22: P1, a b c 9.754 12.469 12.726, angles 61.6 69.2 69.0, from DFT
substrate  face        film plane  cells, film:substrate  area (Å²)  film's strains (%)
MgO        (1 1 0)     (0 0 1)                       1:9      111.5  +0.66 -2.42
BaF2       (0 0 1)     (0 0 1)                       1:6      114.1  +2.68 -2.19
KCl        (0 0 1)     (0 1 0)                       1:6      116.5  +2.92 -2.52
substrates that match: 3 of 29
```

```
S6: P1, a b c 9.193 12.739 12.831, angles 99.3 110.4 111.1, from DFT
substrates that match: 0 of 29
```

```
S8: P1, a b c 9.747 12.429 12.832, angles 118.4 93.4 108.9, from DFT
substrate  face        film plane  cells, film:substrate  area (Å²)  film's strains (%)
BaF2       (0 0 1)     (0 0 1)                       1:6      114.1  +0.33 -0.84
KCl        (0 0 1)     (0 0 1)                       1:6      116.5  +1.38 +0.20
substrates that match: 2 of 29
```

Those substrates' conventional cells, in Å, as relaxed in r²SCAN+rVV10:
```
Cu       Fm-3m     3.561 3.561 3.561
BaF2     Fm-3m     6.166 6.166 6.166
Au       Fm-3m     4.103 4.103 4.103
MgO      Fm-3m     4.187 4.187 4.187
Ge       Fd-3m     5.654 5.654 5.654
GaAs     F-43m     5.649 5.649 5.649
KTaO3    Pm-3m     3.982 3.982 3.982
KCl      Fm-3m     6.230 6.230 6.230
```
